# The orderings of SmMgScInF11 on framework F1

The nominal charges in SmMgScInF11 are Sm +3, Mg +2, Sc +3, In +3 and F -1. This lists ways in which its elements can be arranged on one framework, each relaxed, atoms and cell together. These energies come from a learned interatomic potential, not from DFT, and are for static structures at zero pressure.

Framework F1 was taken from state S1. In its cell of 60 atoms, Mg, Sc, In and Sm share sites, which gives 63063000 arrangements. With the shared sites taken as alike it has space group C2/c, and 4 symmetry operations map the cell on itself. 2957 distinct ones were relaxed. A lattice cluster expansion proposed most of them, by importance sampling, but every energy is the potential's own. In 32 the atoms left the framework as they relaxed.

The mean cell, in Å and degrees: a 6.639, b 8.887, c 14.292, α 100.4, β 103.6, γ 90.2
Its other atoms, in fractional coordinates:
F 0.872 0.830 0.306
F 0.269 0.895 0.056
F 0.198 0.443 0.617
F 0.130 0.174 0.693
F 0.544 0.607 0.239
F 0.569 0.069 0.378
F 0.951 0.272 0.444
F 0.169 0.995 0.474
F 0.502 0.768 0.440
F 0.434 0.928 0.618
F 0.467 0.391 0.759
F 0.146 0.611 0.791
F 0.592 0.692 0.086
F 0.985 0.690 0.127
F 0.360 0.880 0.227
F 0.831 0.401 0.699
F 0.405 0.319 0.914
F 0.181 0.045 0.914
F 0.254 0.460 0.080
F 0.017 0.319 0.873
F 0.170 0.662 0.967
F 0.713 0.109 0.240
F 0.433 0.328 0.303
F 0.819 0.351 0.049
F 0.501 0.221 0.559
F 0.570 0.666 0.692
F 0.137 0.099 0.303
F 0.279 0.503 0.464
F 0.823 0.999 0.526
F 0.045 0.722 0.558
F 0.810 0.561 0.381
F 0.691 0.489 0.523
F 0.872 0.901 0.704
F 0.639 0.112 0.779
F 0.138 0.186 0.130
F 0.492 0.200 0.093
F 0.869 0.385 0.221
F 0.289 0.880 0.758
F 0.859 0.816 0.872
F 0.750 0.536 0.923
F 0.822 0.963 0.079
F 0.504 0.803 0.913
F 0.739 0.128 0.947
F 0.174 0.606 0.291
The shared sites:
1 0.147 0.391 0.764
2 0.089 0.947 0.629
3 0.910 0.054 0.370
4 0.994 0.498 0.500
5 0.380 0.105 0.233
6 0.313 0.688 0.124
7 0.189 0.817 0.879
8 0.223 0.248 0.000
9 0.619 0.889 0.760
10 0.535 0.444 0.627
11 0.456 0.550 0.368
12 0.494 0.995 0.495
13 0.861 0.609 0.237
14 0.811 0.191 0.124
15 0.685 0.309 0.875
16 0.779 0.751 0.000

Each line gives the elements on the shared sites in that order, the space group before relaxing if it isn't P1, the number of arrangements that symmetry makes the same as this one, the relaxed volume in Å³/atom, and the energy in meV per atom above the lowest state of SmMgScInF11 that the search found. These are the 100 lowest of the 2957, in no order.

Sm Sm In Mg Sc In Sc Mg Sm In In Mg Sm Sc Sc Mg, ×4, 12.97, +11.0
Sm Sm In Mg Sm In Sc Mg Sc In Sc Mg Sm Sc In Mg, ×4, 12.97, +10.2
Sm Sc In Mg Sm In In Mg Sm Sc Sc Mg Sm In Sc Mg, ×4, 12.91, +2.1
Sm In In Mg Sm In Sc Mg Sc Sm Sc Mg Sm Sc In Mg, ×4, 12.95, +10.6
Sm Sc Sm Mg Sc In Sc Mg Sm In In Mg Sm Sc In Mg, ×4, 12.97, +10.3
Sm In In Sc Sm Sc Sc Mg Sm In In Mg Sm Mg Sc Mg, ×4, 12.93, +10.6
Sm Sc Sc Mg Sm In Sc Mg Sm In In Mg Sm Sc In Mg, P-1, ×2, 12.88, +1.3
Sm In In Mg Sm Sc In Mg Sm Sc In Mg Sm Sc Sc Mg, ×4, 12.91, +0.7
Sm Sc In Mg Sm In In Mg Sm In Sc Mg Sm Sc Sc Mg, C2, ×2, 12.91, +1.3
In Mg In Sc Mg Sm In Sm Sc Mg In Sc Sc Sm Mg Sm, ×4, 13.42, +10.8
In Mg Sc In Mg In In Sc Sm Mg Sc Sm Mg Sc Sm Sm, ×4, 13.56, +7.7
Sm Sm In Mg Sm In Sc Mg Sc In Sc Mg Sm In Sc Mg, ×4, 12.95, +11.1
Sm Sc Sm Mg Sc In Sc Mg Sm Sc In Mg Sm In In Mg, ×4, 12.97, +10.4
Sm Sc In Mg In Sm In Sm Sc In Sc Mg Sc Mg Mg Sm, ×4, 13.39, +8.1
Sm In Sm Mg Sm Sc In Mg Sm Sc In Mg Sc In Sc Mg, ×4, 12.95, +10.9
Sm In Sm Mg Sc In Sc Mg Sm In In Mg Sm Sc Sc Mg, ×4, 12.96, +9.5
Sm In In In Sm Sc Sc Mg Sm Mg In Mg Sm Sc Sc Mg, ×4, 12.99, +9.9
Mg Sm Mg In Sm In In Sm Sm Sc Mg In Sc Sc Sc Mg, ×4, 13.35, +9.6
Sc Mg Sc Sc In Sm Sm Sm In Mg In Sc Mg Sm Mg In, ×4, 13.22, +10.9
Sm Sm In Mg In Sc In Mg Sm Sc In Mg Sm Sc Sc Mg, ×4, 12.91, +11.5
In Sc In Mg Sm In Sc Mg Sm Sm In Mg Sm Sc Sc Mg, ×4, 12.94, +9.5
Sm In Sc Mg Sm Sc In Mg Sm Sc In Mg Sm Sc In Mg, ×4, 12.91, +1.4
In In In Mg Sm Sc Sc Mg Sm Sm Sc Mg Sm In Sc Mg, ×4, 12.97, +9.5
Sm In Sc Mg Sm In Sc Mg In Sm In Mg Sm Sc Sc Mg, ×4, 12.96, +10.3
Sm Sc Sm Mg In In Sc Mg Sm In In Mg Sm Sc Sc Mg, ×4, 12.96, +9.1
Sc Sc Sc Mg Sm Sc In Mg Sm Sm In Mg Sm In In Mg, ×4, 12.97, +10.6
Sm In Sc Mg Sm In In Mg Sm In Sc Mg Sm Sc Sc Mg, ×4, 12.91, +1.4
Sm Sc In Mg Sm In Sc Mg Sm In In Mg Sm Sc Sc Mg, ×4, 12.91, +0.7
Sm In In Sc Sm Sc Sc Mg Sm In Mg Mg Sm In Sc Mg, ×4, 13.00, +11.0
Sm In Sc Mg Sm In In Mg Sm Sc Sc Mg Sm Sc In Mg, ×4, 12.91, +2.1
Sc In Sc Mg Sm Sc In Mg Sm Sm In Mg Sm Sc In Mg, ×4, 12.97, +9.6
In In Sc Mg Sm Sc In Mg Sm Sm In Mg Sm Sc Sc Mg, ×4, 12.96, +9.1
Mg Sc Mg Sc In Mg In Sc Mg In Sm In Sc Sm Sm Sm, ×4, 13.47, +5.4
Sm Sc Sc Mg Sm Sc In Mg Sm Sc In Mg Sm In In Mg, ×4, 12.91, +2.0
Sm Sc Sm Mg Sm Sc Sc Mg Sm In Sc Mg In In In Mg, ×4, 12.97, +11.4
Sm In Sm Mg Sc Sc In Mg Sm In In Mg Sm Sc Sc Mg, ×4, 12.94, +10.1
Sc Sm In Mg Sm In Sc Mg Sm In In Mg Sm Sc Sc Mg, ×4, 12.96, +10.7
Sm Sc Sc Mg In In Sc Mg Sm In Sm Mg Sm In Sc Mg, ×4, 12.98, +10.8
Sm Sc Sc Mg Sm Sc In Mg Sm In In Mg Sm Sc In Mg, ×4, 12.91, +1.5
Sm In In Mg Sm In Sc Mg Sm Sc In Mg Sm Sc Sc Mg, ×4, 12.91, +0.7
Sm Sc Sm Mg Sm Sc In Mg In In In Mg Sm Sc Sc Mg, ×4, 12.98, +11.0
Sm Sm In Mg Sm In In Mg In Sc Sc Mg Sm Sc Sc Mg, ×4, 12.96, +10.0
In Sm Sc Mg Sm Sc In Mg Sm Sc In Mg Sm In Sc Mg, ×4, 12.96, +10.8
Sm Sc Sc Mg Sm In Sc Mg Sm In Sm Mg Sc In In Mg, ×4, 12.94, +10.9
In In In Mg Sm Sc In Mg Sm Sc Sm Mg Sm Sc Sc Mg, ×4, 12.96, +11.2
Mg Sc Mg In Sc Sm Sc In Mg Sc Mg In In Sm Sm Sm, ×4, 13.55, +8.3
In Sc Sc Mg Sm In In Mg Sm Sm Sc Mg Sm Sc In Mg, ×4, 12.94, +10.4
Sm In Sm Mg Sm In Sc Mg Sc In In Mg Sm Sc Sc Mg, ×4, 12.98, +11.2
In Sm Mg Sc Sc In Sc Mg Mg In Mg In Sm Sc Sm Sm, ×4, 13.51, +9.7
Sm Sc Sm Mg In In In Mg Sm Sc In Mg Sm Sc Sc Mg, ×4, 12.95, +10.1
Sm Sc Sm Mg Sm In In Mg Sm In In Mg Sc Sc Sc Mg, ×4, 12.99, +10.5
In Sc Sc Mg Sm In Sc Mg Sm Sm Sc Mg Sm In In Mg, ×4, 12.95, +11.0
In Sc In Mg Sm Sm Sc Sm In Sc Sc Mg Sm Mg Mg In, ×4, 13.47, +9.1
Mg In Mg Sc Sc Sm Sm Sm Mg In Mg In Sc Sc Sm In, ×4, 13.28, +10.9
In In Sc Mg Sm Sc Sc Mg Sm Sm In Mg Sm Sc In Mg, ×4, 12.96, +9.0
In Sc In Mg Sm Sc In Mg Sm Sm Sc Mg Sm Sc In Mg, ×4, 12.97, +9.2
Sm Sc In Mg Sm Sc Sc Mg Sm In Sm Mg Sc In In Mg, ×4, 12.94, +10.6
Sc In In Mg Sm Sc In Mg Sm Sm Sc Mg Sm Sc In Mg, ×4, 12.98, +9.6
Sm In Sc Mg Sm In Sc Mg Sm In Sc Mg Sm In Sc Mg, Cc, ×2, 12.91, +1.3
Mg In Mg Sc Sc Sm Sm Sm Mg Sc Mg In Sc In Sm In, ×4, 13.27, +10.5
Sm In Sc Mg Sm In In Mg Sm In Sm Mg Sc Sc Sc Mg, ×4, 12.97, +10.3
Mg Sc Mg Sc In Sm Sc Sm Sm Sc Mg In In Sm In Mg, ×4, 13.50, +9.4
Sm In In Mg Sm Sc Sc Mg In Sm In Mg Sm Sc Sc Mg, ×4, 12.97, +9.4
Sc In Sc Mg Sm Sc Sc Mg Sm Sm In Mg Sm In In Mg, ×4, 12.97, +10.2
Sm In In Mg Sm Sc In Mg Sm Sm Sc Mg In Sc Sc Mg, ×4, 12.97, +11.3
Sm In In Mg Sm In Sc Mg Sc Sm In Mg Sm Sc Sc Mg, ×4, 12.96, +10.4
Sm Sc In In Sm In In Mg Sm Sc Mg Mg Sm Sc Sc Mg, ×4, 12.98, +10.7
Sm In Sc Mg Sm In Sc Mg Sm Sm Sc Mg In In Sc Mg, ×4, 12.97, +11.2
Sm Mg In Sm Mg Sm In Sm Sc Mg Sc In In Sc Sc Mg, ×4, 13.41, +9.3
Sm Sc Sc Mg Sm In In Mg Sm Sc In Mg Sm Sc In Mg, ×4, 12.91, +2.1
Sm In In Mg Sm In Sc Mg Sm Sc Sc Mg Sm Sc In Mg, P-1, ×2, 12.91, +1.3
Sm In In Mg Sm Sc Sc Mg Sm In In Mg Sm Sc Sc Mg, C2/c, ×1, 12.91, 0.0
Sm In Sc Mg Sm Sc In Mg Sm Sm Sc Mg In In Sc Mg, ×4, 12.97, +11.4
In Sm In Mg Sm Sc Sc Mg Sm Sc In Mg Sm Sc In Mg, ×4, 12.99, +9.9
In Sc Sm Mg Sm Sc Sc Mg Sm In In Mg Sm Sc In Mg, ×4, 12.99, +10.9
In In In Mg Sm Sc Sc Mg Sm Sm In Mg Sm Sc Sc Mg, ×4, 12.96, +8.6
Sm Sm Sc Mg Sm Sc Sc Mg In In In Mg Sm In Sc Mg, ×4, 12.95, +9.6
Sm Sm In Mg Sm Sc In Mg Sc Sc In Mg Sm Sc In Mg, ×4, 12.98, +9.6
Sm In Mg Sc In Sc Sc Mg Mg Sm Mg In Sm Sc In Sm, ×4, 13.41, +10.3
Sc Sm In Mg Sm Sc Sc Mg Sm In In Mg Sm Sc In Mg, ×4, 13.00, +9.7
Sc In In Mg Mg In Mg Sm Sm Sc Sc Mg Sc Sm In Sm, ×4, 13.39, +10.0
Sm In Sc Mg Sm Sc In Mg Sm In Sc Mg Sm In Sc Mg, ×4, 12.89, +1.1
Sm Sm Sc Mg Sm In Sc Mg Sc In In Mg Sm In Sc Mg, ×4, 12.96, +11.1
Sm In In Mg Sm In Sc Mg Sm In Sc Mg Sm Sc Sc Mg, ×4, 12.91, +0.6
Sm Sc Sc Mg Sm In In Mg Sm In In Mg Sm Sc Sc Mg, ×4, 12.91, +1.5
Sm In Sm Mg In In Sc Mg Sm In Sc Mg Sm Sc Sc Mg, ×4, 12.96, +8.9
Sm Sc In Mg Sm In In Mg Sm Sc Sm Mg Sc Sc In Mg, ×4, 12.96, +11.3
Sm Sc In Mg Sm In Sc Mg Sm In Sc Mg Sm Sc In Mg, ×4, 12.90, +1.2
In Mg Sc In Mg Sm In In Sc Mg Sc Sc Mg Sm Sm Sm, ×4, 13.28, +9.6
Sm In In Mg Sm Sc Sc Mg Sm Sm In Mg Sc Sc In Mg, ×4, 12.93, +11.3
Sm Sm In Mg In Sc Sc Mg Sm In In Mg Sm Sc Sc Mg, ×4, 12.96, +10.5
Sm In Sc Mg Sm In Sc Mg In Sm Sc Mg Sm Sc In Mg, ×4, 12.96, +10.5
In Sc In Mg Sm In Sc Mg Sm Sm Sc Mg Sm Sc In Mg, ×4, 12.95, +9.8
In Sc Sc Mg Sm Sc Mg Sm Sm Sc In Mg In Mg In Sm, ×4, 13.20, +9.0
Sm Sm Sc Mg Sm In Sc Mg In In Sc Mg Sm Sc In Mg, ×4, 12.97, +9.8
Sm Sm In Mg In In Sc Mg Sm In Sc Mg Sm Sc Sc Mg, ×4, 12.96, +10.7
Sm In In Mg In Sc Sc Mg Sm Sm In Mg Sm Sc Sc Mg, ×4, 12.98, +11.0
Sm In In Mg Sm Sc Sc Mg Sm In In Sc Sm Mg Sc Mg, ×4, 12.91, +9.1
Sm In Sc Mg Sm In In Mg Sm Sc In Mg Sm Sc Sc Mg, C2, ×2, 12.91, +1.5
Sm In Sc Mg Sm Sc In Mg Sm In Sc Mg Sm Sc In Mg, Cc, ×2, 12.91, +1.4

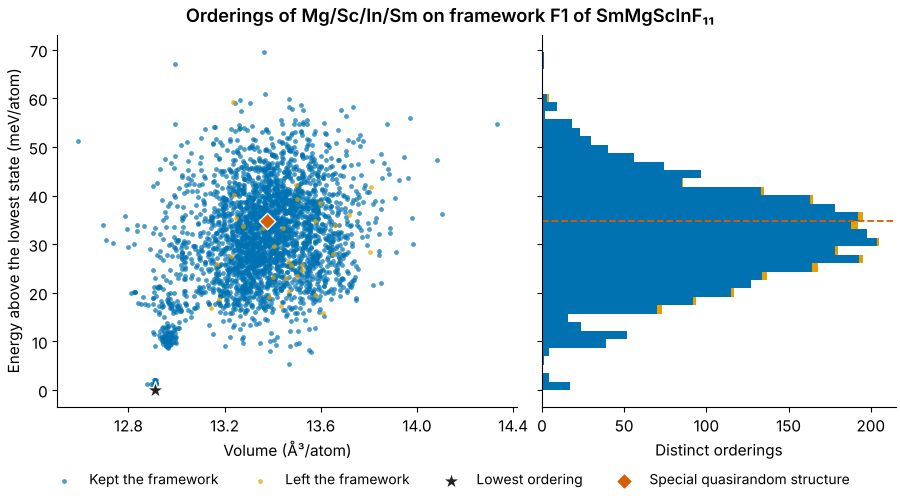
A sample of 2,957 orderings of Mg/Sc/In/Sm in the 60-atom cell of framework F1, weighted towards low energies, lies from 0.0 to +69.6 meV/atom once relaxed. The special quasirandom structure lies at +34.7. In 32 the atoms left the framework.
